# Inelastic neutron scattering: Ba5Mg4Br18, polymorph S1

The nominal charges in Ba5Mg4Br18 are Ba +2, Mg +2 and Br -1.

The phonons here are calculated in the learned interatomic potential that was used for the structure search.

A neutron that creates a phonon loses that phonon's energy, so the scattering at each momentum transfer Q maps the spectrum. For one mode of angular frequency ω and eigenvector e, the strength is |Σ b·exp(−Q·U·Q/2)·(Q·e)/√m|²·(n + 1)·ħ/(2ω). Σ runs over the primitive cell's N atoms, b is the natural element's coherent scattering length in pymatgen's table, U the atom's mean square displacement, m its mass and n the mode's occupation. The dynamical matrix is taken at Q with the atoms' positions in its phases, so e already holds the phase factor through which the atoms interfere. S(Q, E) is the sum of the strengths in an energy bin, averaged over the directions of Q, and divided by N and by the bin's width. Modes under 0.1 THz are left out.

## Polymorph S1

The phonons are the learned potential's, from a supercell of 1350 atoms. In each of 40 shells of Q, 0.25 1/Å thick, 100 vectors were drawn at random. The table gives S(Q, E) in thousandths of fm² per meV and atom, averaged over ranges of Q in 1/Å. Empty rows are skipped. Below the optical modes the scattering comes from few of the vectors, and is the least sure. Warming fills the low modes, but its thermal factor also weakens every one-phonon line, so the warm spectrum can lie under the cold one at high energies.

| Energy (meV) | 20 K, Q 0 to 2 | 20 K, Q 2 to 4 | 20 K, Q 4 to 6 | 20 K, Q 6 to 8 | 20 K, Q 8 to 10 | 300 K, Q 2 to 10 |
| --- | --- | --- | --- | --- | --- | --- |
| 0.0 to 1.0 | 1.9 | 14.1 | 45.5 | 58.7 | 61.0 | 234.0 |
| 1.0 to 2.0 | 5.2 | 71.8 | 156.3 | 209.0 | 384.9 | 705.9 |
| 2.0 to 3.0 | 8.4 | 93.4 | 263.8 | 436.2 | 697.6 | 961.6 |
| 3.0 to 4.0 | 7.6 | 88.0 | 215.1 | 352.5 | 550.8 | 670.6 |
| 4.0 to 5.0 | 8.9 | 87.4 | 210.1 | 374.6 | 537.0 | 562.3 |
| 5.0 to 6.0 | 6.6 | 63.8 | 166.9 | 293.4 | 429.2 | 385.8 |
| 6.0 to 7.0 | 5.7 | 57.2 | 144.6 | 246.3 | 386.7 | 298.5 |
| 7.0 to 7.9 | 6.2 | 60.4 | 153.4 | 267.9 | 400.0 | 284.1 |
| 7.9 to 8.9 | 7.1 | 58.9 | 152.2 | 270.8 | 422.8 | 267.0 |
| 8.9 to 9.9 | 6.5 | 55.2 | 138.0 | 246.6 | 374.6 | 225.2 |
| 9.9 to 10.9 | 7.3 | 58.0 | 150.7 | 269.2 | 402.5 | 227.2 |
| 10.9 to 11.9 | 8.4 | 60.7 | 159.0 | 285.8 | 412.6 | 226.5 |
| 11.9 to 12.9 | 7.3 | 56.3 | 146.1 | 251.1 | 386.1 | 197.7 |
| 12.9 to 13.9 | 6.8 | 50.6 | 134.3 | 233.0 | 341.9 | 169.9 |
| 13.9 to 14.9 | 5.3 | 37.3 | 99.7 | 182.3 | 265.4 | 123.3 |
| 14.9 to 15.9 | 5.2 | 34.5 | 86.9 | 157.1 | 230.5 | 102.0 |
| 15.9 to 16.9 | 5.5 | 33.4 | 87.7 | 161.6 | 231.6 | 99.4 |
| 16.9 to 17.9 | 3.6 | 18.9 | 51.6 | 94.7 | 135.4 | 56.8 |
| 17.9 to 18.9 | 3.5 | 19.4 | 53.7 | 97.3 | 145.6 | 56.9 |
| 18.9 to 19.9 | 1.3 | 6.9 | 18.2 | 33.1 | 47.2 | 18.7 |
| 19.9 to 20.9 | 0.8 | 4.7 | 12.0 | 20.9 | 30.3 | 11.0 |
| 20.9 to 21.9 | 0.3 | 1.6 | 4.7 | 10.4 | 11.7 | 4.1 |
| 21.9 to 22.9 | 1.1 | 5.6 | 13.9 | 23.2 | 31.9 | 8.7 |
| 22.9 to 23.8 | 0.8 | 3.0 | 8.1 | 16.5 | 21.0 | 5.7 |
| 23.8 to 24.8 | 2.1 | 10.2 | 26.1 | 44.4 | 63.9 | 22.4 |
| 25.8 to 26.8 | 1.7 | 8.7 | 21.9 | 38.5 | 54.8 | 18.9 |
| 26.8 to 27.8 | 1.7 | 8.8 | 22.9 | 47.3 | 61.9 | 20.6 |
| 27.8 to 28.8 | 1.1 | 5.5 | 14.6 | 25.7 | 35.0 | 11.3 |
| 28.8 to 29.8 | 0.8 | 4.1 | 10.5 | 20.1 | 27.5 | 8.6 |
| 29.8 to 30.8 | 1.7 | 9.1 | 23.2 | 39.4 | 55.0 | 18.6 |
| 30.8 to 31.8 | 1.2 | 8.1 | 17.1 | 27.7 | 49.3 | 15.0 |
| 31.8 to 32.8 | 1.0 | 5.6 | 12.4 | 23.3 | 32.2 | 9.9 |
| 32.8 to 33.8 | 0.6 | 3.4 | 7.6 | 13.9 | 21.3 | 6.3 |
| 33.8 to 34.8 | 1.6 | 7.9 | 20.7 | 36.3 | 56.5 | 16.4 |
| 34.8 to 35.8 | 1.1 | 7.0 | 16.0 | 32.5 | 39.2 | 13.6 |
| 35.8 to 36.8 | 1.6 | 8.5 | 22.4 | 43.7 | 64.0 | 18.4 |
| 36.8 to 37.8 | 0.7 | 3.9 | 9.0 | 16.9 | 22.5 | 6.9 |
| 37.8 to 38.7 | 0.1 | 0.7 | 1.8 | 2.4 | 3.9 | 1.2 |

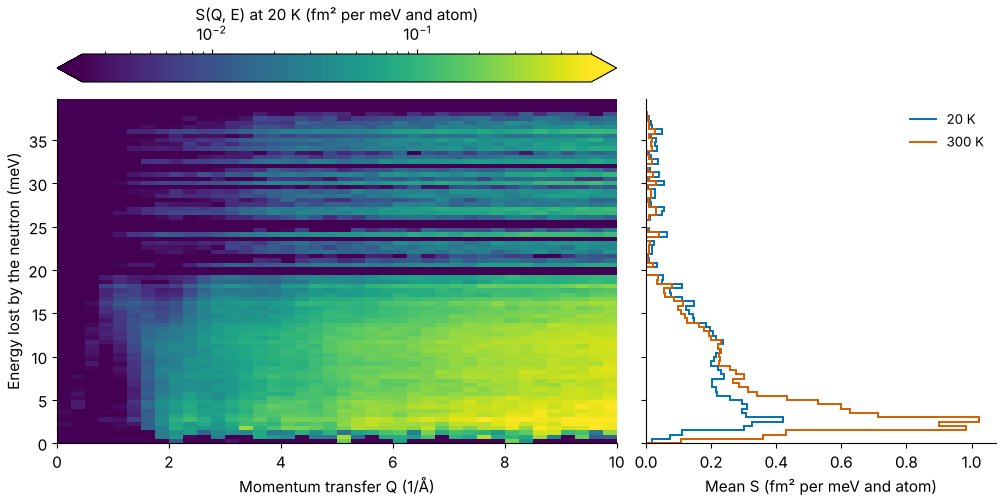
The coherent one-phonon scattering by a powder of S1 at 20 K (left, on a logarithmic scale), and its mean over Q from 2 to 10 1/Å at two temperatures (right). The speckle comes from sampling 100 vectors in each shell of Q.

These are the peaks of the mean spectrum at 20 K. A peak is a bin, 0.50 meV wide, that stands over three combined standard errors above the dip between it and any higher one. The search starts after the first bin that lies wholly above 0.1 THz, and at most the ten highest are listed.

| Energy (meV) | THz | S (fm² per meV and atom) | Standard error of S over ten batches of directions |
| --- | --- | --- | --- |
| 2.7 | 0.66 | 0.4199 | ±0.0140 |
| 7.7 | 1.86 | 0.2397 | ±0.0040 |
| 11.7 | 2.82 | 0.2370 | ±0.0031 |
| 16.1 | 3.90 | 0.1470 | ±0.0024 |
| 18.1 | 4.38 | 0.1102 | ±0.0013 |
| 24.1 | 5.83 | 0.0645 | ±0.0012 |
| 27.1 | 6.55 | 0.0540 | ±0.0009 |
| 30.1 | 7.27 | 0.0546 | ±0.0012 |
| 31.0 | 7.51 | 0.0386 | ±0.0011 |
| 36.0 | 8.71 | 0.0497 | ±0.0011 |

## Limits

As a test, six supercells were drawn from the harmonic phonons' own distribution of displacements, with zero-point motion. This is the rms force that the harmonic constants miss in them, as a share of the whole, at the first of 100, 300 and 600 K where it passes 40%. The test's supercell is smaller than the phonons', and has harmonic constants of its own. A large share need not shift an element's mean frequency much.

| T (K) | All atoms of S1 | Mg | Br | Ba |
| --- | --- | --- | --- | --- |
| 300 | 46% | 54% | 44% | 35% |

The bars cover the sampling alone. Incoherent scattering, absorption, scattering by several phonons and the modes' widths are left out, as is which Q and E an instrument can reach. In S1 46% of the rms force at 300 K isn't harmonic, so its values at that temperature and above are rough. No separate long-range electric term is added to the phonons, so the splitting of longitudinal from transverse optical modes is missing at Γ and rough near it.
